# Growing a film: the amorphous limit and substrates: NaB4SbF16, polymorph S81

The nominal charges in NaB4SbF16 are Na +1, B +3, Sb +3 and F -1.

Five copies of S1, of 132 atoms each, were melted in the learned potential at 1200 K, which is superheated and no melting point, and held there for 8 ps. Each liquid was relaxed as it stood, and also cooled from 900 to 240 K at 20.6 K/ps and then relaxed.

To melt it, the crystal was expanded and heated in steps. The slowest element's mean square displacement in each step, as the median of the five, and then in each held liquid over its second half:
```
1200 K  5.67 Å²
in the liquids: 5.4 8.2 4.2 7.6 16.0 Å²
```

Energies in meV/atom at 0 K. Strongest Bragg peak (S1 has 0.41; above 0.5 not counted as a glass, a test that a recrystallised sample would pass here). Share of the nominal anions bonded to another one.
```
melt  quench   E - E(S1)  V/V(S1)  Bragg peak  paired anions
   1  at once      +26.8     1.14        0.10           0.00
   2  at once      +22.2     1.18        0.10           0.00
   3  at once      +26.1     1.18        0.09           0.00
   4  at once      +28.4     1.15        0.09           0.00
   5  at once      +25.5     1.15        0.16           0.00
   1  cooled       +24.4     1.21        0.10           0.00
   2  cooled       +23.4     1.17        0.08           0.00
   3  cooled       +23.8     1.20        0.07           0.00
   4  cooled       +21.6     1.18        0.12           0.00
   5  cooled       +21.9     1.18        0.12           0.00
at once: 5 glasses, lowest +22.2, mean +25.8, standard deviation 2.3
cooled: 5 glasses, lowest +21.6, mean +23.0, standard deviation 1.2
```

The samples are small and were cooled in picoseconds, so a real amorphous film would lie lower, and the limit is an upper bound. The standard deviation is between melts, and leaves out the error of the potential. Only lattices were compared, with nothing calculated of the interface or of reactions at it. Matches in large cells often arise by chance.

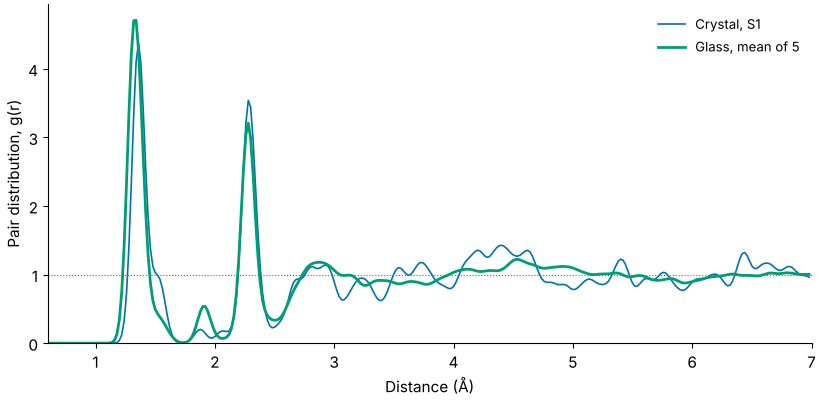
The pair distribution of all atoms in S1 and in the cooled glasses, broadened by 0.05 Å.

Each close polymorph's matches follow. Planes are indexed in the conventional cell on the first line, and a positive strain stretches the film.

```
S81: P-1, a b c 7.582 8.163 9.805, angles 73.3 75.2 68.5, from DFT
substrate  face        film plane  cells, film:substrate  area (Å²)  film's strains (%)
Cu         (1 1 1)     (1 1 1)                      1:16       87.8  +2.50 -1.74
Pt         (1 1 1)     (1 0 0)                      1:12       80.2  +2.80 +1.75
MgO        (1 1 0)     (1 1 0)                       1:7       86.8  +2.69 -2.80
CaF2       (1 1 0)     (0 1 1)                       1:4       82.9  +2.95 -1.69
Au         (1 1 1)     (0 0 1)                      2:16      116.6  +2.65 -1.33
substrates that match: 5 of 29
```

```
S59: P2_1, a b c 6.773 8.937 9.406, angles 90.0 109.4 90.0, from DFT
substrate  face        film plane  cells, film:substrate  area (Å²)  film's strains (%)
TiO2       (0 0 1)     (1 0 0)                       1:4       84.0  +2.56 -2.56
MgF2       (0 0 1)     (1 0 0)                       1:4       84.5  +2.83 -2.30
KCl        (0 0 1)     (0 0 1)                       2:6      116.5  -1.41 -2.44
substrates that match: 3 of 29
```

```
S1: Cc, a b c 20.419 6.412 8.552, angles 90.0 111.0 90.0, from DFT
substrate  face        film plane  cells, film:substrate  area (Å²)  film's strains (%)
CaF2       (0 0 1)     (1 1 0)                       1:6       87.9  +2.73 -0.48
ZnO        (0 0 0 1)   (1 0 0)                      2:12      108.5  +0.78 -1.85
Cu         (1 1 1)     (1 0 0)                      2:20      109.8  +1.99 -1.83
MgO        (0 0 1)     (1 0 0)                      2:12      105.2  -2.06 -2.09
InP        (0 0 1)     (1 0 0)                       2:6      104.0  -2.62 -2.65
KCl        (0 0 1)     (2 0 1)                       1:5       97.0  +0.52 -2.83
substrates that match: 7 of 29, the first 6 shown
```

```
S2: P1, a b c 6.419 8.546 10.793, angles 111.8 106.9 91.1, from DFT, at this ordering's positions with shared sites taken as one
substrate  face        film plane  cells, film:substrate  area (Å²)  film's strains (%)
Cu         (1 1 1)     (1 0 -1)                     1:16       87.8  +2.33 +0.23
ZnO        (0 0 0 1)   (0 0 1)                      2:12      108.5  +1.04 -2.11
AlN        (0 0 0 1)   (1 -1 0)                     1:12      100.0  +1.70 -2.20
LaAlO3     (0 0 0 1)   (1 -1 0)                      1:4       99.2  +1.31 -2.57
MgO        (1 1 1)     (1 -1 0)                     1:13       98.7  +1.04 -2.83
BaF2       (0 0 1)     (0 0 1)                       2:6      114.1  +3.00 +0.95
substrates that match: 6 of 29
```

```
S18: P1, a b c 6.446 6.764 6.793, angles 73.0 68.0 82.7, from DFT
substrate  face        film plane  cells, film:substrate  area (Å²)  film's strains (%)
Cu         (1 1 1)     (1 0 1)                       1:9       49.4  +2.42 -2.47
SrTiO3     (1 1 0)     (0 0 1)                       2:4       85.9  +2.07 -2.70
Au         (1 1 1)     (1 1 1)                      2:15      109.3  +0.40 -2.04
MgO        (1 1 0)     (1 0 1)                       2:8       99.2  +2.69 -2.40
TiO2       (0 0 1)     (0 1 1)                       2:5      105.0  +2.79 +0.44
InP        (1 1 0)     (1 0 1)                       2:4       98.0  +2.09 -2.97
substrates that match: 7 of 29, the first 6 shown
```

```
S173: P2_1, a b c 7.816 6.716 11.105, angles 90.0 109.9 90.0, from DFT
substrate  face        film plane  cells, film:substrate  area (Å²)  film's strains (%)
GaP        (1 1 1)     (0 0 1)                       1:4       51.2  -0.81 -1.59
Si         (1 1 1)     (0 0 1)                       1:4       51.2  -0.89 -1.68
CaF2       (1 1 1)     (0 0 1)                       1:4       50.7  -1.29 -2.07
MgO        (1 1 1)     (0 0 1)                      2:14      106.3  +1.00 +0.20
Au         (1 1 1)     (0 0 1)                      2:14      102.1  -1.01 -1.79
substrates that match: 5 of 29
```

```
S17: P1, a b c 5.232 6.601 8.897, angles 102.4 98.1 112.4, from DFT
substrate  face        film plane  cells, film:substrate  area (Å²)  film's strains (%)
Cu         (1 1 1)     (1 -1 0)                     1:10       54.9  -0.25 -2.14
SiC        (0 0 0 1)   (0 0 1)                       2:8       65.5  +2.22 +0.30
Au         (1 1 1)     (1 -1 0)                     2:15      109.3  -0.45 -2.35
BaF2       (1 1 0)     (1 -1 0)                      2:4      107.5  -1.62 -2.83
TiO2       (1 1 0)     (1 0 0)                       2:6      114.8  +0.75 -0.72
LiNbO3     (0 0 0 1)   (1 -1 0)                      2:5      113.3  +1.33 -0.60
substrates that match: 15 of 29, the first 6 shown
```

```
F2: P1, a b c 4.706 9.489 12.279, angles 97.8 90.1 90.9, from DFT, at this ordering's positions with shared sites taken as one
substrate  face        film plane  cells, film:substrate  area (Å²)  film's strains (%)
Al2O3      (0 0 0 1)   (0 1 1)                       1:4       78.1  +1.03 -0.42
MgO        (0 0 1)     (0 0 1)                      2:10       87.6  -0.04 -1.83
Pt         (1 1 1)     (0 1 1)                      1:12       80.2  +2.35 +0.88
InP        (0 0 1)     (0 0 1)                       2:5       86.6  -0.62 -2.39
CdTe       (1 1 1)     (0 1 2)                       1:6      110.6  +0.19 -2.13
substrates that match: 5 of 29
```

```
F1: Cc, a b c 21.082 4.666 11.689, angles 90.0 112.4 90.0, from DFT, at this ordering's positions with shared sites taken as one
substrate  face        film plane  cells, film:substrate  area (Å²)  film's strains (%)
Al2O3      (0 0 0 1)   (2 0 -1)                      1:3       58.6  +1.78 -0.52
KBr        (0 0 1)     (1 0 0)                       2:5      106.8  -0.94 -1.14
CdTe       (1 1 0)     (1 0 -1)                      1:3       90.3  -1.15 -1.32
MgF2       (0 0 1)     (1 0 0)                       2:5      105.6  -1.53 -1.72
TiO2       (0 0 1)     (1 0 0)                       2:5      105.0  -1.79 -1.99
substrates that match: 5 of 29
```

```
S182: P1, a b c 7.051 7.563 10.625, angles 91.6 91.1 90.5, from DFT
substrate  face        film plane  cells, film:substrate  area (Å²)  film's strains (%)
BaF2       (1 1 0)     (1 0 0)                       1:3       80.6  +1.63 -1.21
Au         (1 1 1)     (1 0 0)                      1:11       80.2  +1.89 -2.03
MgO        (1 1 0)     (0 0 1)                       2:9      111.5  +2.98 +1.57
substrates that match: 3 of 29
```

```
S15: P1, a b c 6.491 8.537 10.653, angles 73.4 73.2 87.8, from DFT
substrate  face        film plane  cells, film:substrate  area (Å²)  film's strains (%)
ZnO        (0 0 0 1)   (0 1 1)                       1:8       72.3  +1.63 -2.68
Au         (1 1 1)     (1 0 0)                      1:12       87.5  +2.20 -1.81
CaF2       (0 0 1)     (1 0 0)                       1:6       87.9  +2.29 -1.43
Si         (0 0 1)     (1 0 0)                       1:6       88.6  +2.70 -1.03
GaP        (0 0 1)     (1 0 0)                       1:6       88.8  +2.78 -0.95
Cu         (1 1 1)     (0 1 -1)                     1:18       98.8  +2.87 -1.68
substrates that match: 6 of 29
```

```
S870: P1, a b c 4.417 4.502 14.562, angles 85.7 89.8 82.8, from DFT
substrate  face        film plane  cells, film:substrate  area (Å²)  film's strains (%)
MgF2       (1 1 0)     (0 0 1)                       2:2       39.4  +2.87 -3.00
BaF2       (1 1 1)     (0 1 1)                       1:4       65.8  +2.18 -2.11
Cu         (1 1 1)     (0 1 1)                      1:12       65.9  +2.21 -2.09
substrates that match: 3 of 29
```

```
S1304: P1, a b c 4.334 4.566 14.780, angles 83.9 83.7 82.5, from DFT
substrates that match: 0 of 29
```

```
S1099: P1, a b c 4.378 4.540 14.995, angles 84.5 86.6 81.6, from DFT
substrate  face        film plane  cells, film:substrate  area (Å²)  film's strains (%)
Cu         (1 1 1)     (0 1 1)                      1:12       65.9  +0.10 -1.39
BaF2       (1 1 1)     (0 1 1)                       1:4       65.8  +0.08 -1.41
substrates that match: 2 of 29
```

Those substrates' conventional cells, in Å, as relaxed in r²SCAN+rVV10:
```
Cu       Fm-3m     3.561 3.561 3.561
Pt       Fm-3m     3.929 3.929 3.929
MgO      Fm-3m     4.187 4.187 4.187
CaF2     Fm-3m     5.413 5.413 5.413
Au       Fm-3m     4.103 4.103 4.103
TiO2     P4_2/mnm  4.583 4.583 2.951
MgF2     P4_2/mnm  4.595 4.595 3.030
KCl      Fm-3m     6.230 6.230 6.230
ZnO      P6_3mc    3.231 3.231 5.201
InP      F-43m     5.887 5.887 5.887
AlN      P6_3mc    3.101 3.101 4.969
LaAlO3   R-3c      5.351 5.351 13.075
BaF2     Fm-3m     6.166 6.166 6.166
SrTiO3   Pm-3m     3.897 3.897 3.897
GaP      F-43m     5.439 5.439 5.439
Si       Fd-3m     5.434 5.434 5.434
SiC      P6_3mc    3.074 3.074 10.063
LiNbO3   R3c       5.115 5.115 13.844
Al2O3    R-3c      4.750 4.750 12.962
CdTe     F-43m     6.523 6.523 6.523
KBr      Fm-3m     6.537 6.537 6.537
```
